# Bound pairs of defects: K2Na5Li19Cu4Ag2Cl32, polymorph F2

The nominal charges in K2Na5Li19Cu4Ag2Cl32 are K +1, Na +1, Li +1, Cu +1, Ag +1 and Cl -1.

Defects of opposite charge attract, and two antisites that undo each other can sit side by side. So the cheapest neutral exchanges or pairs of vacancies were put in one cell and relaxed, the first on its chosen site and the second on the nearest site of its kind. A vacancy near its own interstitial wasn't tried. Such a pair may heal, but where it doesn't it can be much cheaper than the two apart. Such a cell is neutral, but its dipole still meets its images. That is taken away as for two point charges, of the size that the two have when apart, in the static permittivity, and half of it joins the error bar, taken at their nominal charges if those are larger.

The supercell of 64 atoms, the settings of VASP's r²SCAN+rVV10, the formation energy and the crystal's chemical potentials are those of the native point defects. There the perfect cell's energy was −455.8332 eV, and HSE06's band edges gave E_v = 1.530 eV and a gap of 3.90 eV.

The valence top is a level of single Cu ions, on which holes trap themselves by 0.78 eV. So where a host Cu holds a defect's carrier, a transition level no more than 0.1 eV deeper than that is that of the host's own holes, which the defect hardly binds. Each charge's carriers may have ended on other ions, so such a level that skips a charge is no sign of a negative U.

## The Li-on-Na antisite with the Na-on-Li antisite

The two sites are 3.58 Å apart in the perfect crystal. VASP printed this energy after each step of the relaxation, in eV, and then these last iterations.

```
   1 F= -.45553874E+03 E0= -.45553874E+03  d E =-.227165E-25
   1 F= -.45577409E+03 E0= -.45577409E+03  d E =-.455774E+03
   2 F= -.45584361E+03 E0= -.45584361E+03  d E =-.455844E+03
   3 F= -.45585544E+03 E0= -.45585544E+03  d E =-.455855E+03
   4 F= -.45586101E+03 E0= -.45586101E+03  d E =-.455861E+03
   5 F= -.45586260E+03 E0= -.45586260E+03  d E =-.455863E+03
   6 F= -.45586610E+03 E0= -.45586610E+03  d E =-.455866E+03
   1 F= -.45586677E+03 E0= -.45586677E+03  d E =-.584249E-34

       N       E                     dE             d eps       ncg     rms          rms(c)
...
DAV:   3    -0.455866291416E+03    0.25002E-01   -0.82736E-02   464   0.898E-01    0.385E-01
DAV:   4    -0.455867161910E+03   -0.87049E-03   -0.42969E-02   560   0.671E-01    0.356E-01
DAV:   5    -0.455867211926E+03   -0.50017E-04   -0.46074E-03   528   0.407E-01    0.298E-01
DAV:   6    -0.455866961188E+03    0.25074E-03   -0.38369E-04   256   0.114E-01    0.158E-01
DAV:   7    -0.455866822205E+03    0.13898E-03   -0.18753E-03   528   0.175E-01    0.101E-01
DAV:   8    -0.455866772641E+03    0.49565E-04   -0.19644E-04   248   0.101E-01
   1 F= -.45586677E+03 E0= -.45586677E+03  d E =-.584249E-34

  free  energy   TOTEN  =      -455.86677264 eV
  energy  without entropy=     -455.86677264  energy(sigma->0) =     -455.86677264
```

With the other k-point the same atoms gave this.

```
   1 F= -.45586421E+03 E0= -.45586421E+03  d E =-.120855E-14
```

Among the native defects, the two relaxed states gave these values.

| State | E_defect − E_perfect (eV) | Far atoms' constant (V) | E_corr (eV) | E_f against the pure elements, at E_F = 0 (eV) |
|---|---|---|---|---|
| Li-on-Na antisite at 0 | 0.910 | 0.000 | 0.000 | −0.04 |
| Na-on-Li antisite at 0 | −1.063 | 0.000 | 0.000 | −0.11 |

The pair's cell lies −455.8668 − (−455.8332) = −0.034 eV from the perfect one, and its largest force ended at 0.023 eV/Å. The relaxation and the second sampling of k took 10 min of wall time on 16 CPU cores. Far apart the two are cheapest at charges 0 and 0, where they cost (0.910) + (0.000) + (−1.063) + (0.000) = −0.154 eV, counting each one's difference and its correction. Their binding energy is −0.154 − (−0.034) = −0.12 ± 0.01 eV, where a positive value means that they attract. The error bar covers the k-points, the corrections and the three relaxations, and leaves out strain between images and the functional. An exchange adds and removes nothing, so the pair costs −0.03 eV under any conditions.

## The Cu-on-Na antisite with the Na-on-Cu antisite

The two sites are 3.74 Å apart in the perfect crystal. VASP printed this energy after each step of the relaxation, in eV, and then these last iterations.

```
   1 F= -.45441347E+03 E0= -.45441347E+03  d E =-.616436E-31
   1 F= -.45513111E+03 E0= -.45513111E+03  d E =-.455131E+03
   2 F= -.45547895E+03 E0= -.45547895E+03  d E =-.455479E+03
   3 F= -.45557905E+03 E0= -.45557905E+03  d E =-.455579E+03
   4 F= -.45563973E+03 E0= -.45563973E+03  d E =-.455640E+03
   5 F= -.45567278E+03 E0= -.45567278E+03  d E =-.455673E+03
   6 F= -.45570683E+03 E0= -.45570683E+03  d E =-.455707E+03
   7 F= -.45572102E+03 E0= -.45572102E+03  d E =-.455721E+03
   8 F= -.45572968E+03 E0= -.45572968E+03  d E =-.455730E+03
   9 F= -.45573590E+03 E0= -.45573590E+03  d E =-.455736E+03
  10 F= -.45573846E+03 E0= -.45573846E+03  d E =-.455738E+03
  11 F= -.45574416E+03 E0= -.45574416E+03  d E =-.455744E+03
  12 F= -.45574942E+03 E0= -.45574942E+03  d E =-.455749E+03
  13 F= -.45575204E+03 E0= -.45575204E+03  d E =-.455752E+03
  14 F= -.45576172E+03 E0= -.45576172E+03  d E =-.455762E+03
  15 F= -.45576789E+03 E0= -.45576789E+03  d E =-.455768E+03
  16 F= -.45569639E+03 E0= -.45569639E+03  d E =-.455696E+03
  17 F= -.45578413E+03 E0= -.45578413E+03  d E =-.455784E+03
  18 F= -.45579533E+03 E0= -.45579533E+03  d E =-.455795E+03
  19 F= -.45579295E+03 E0= -.45579295E+03  d E =-.455793E+03
  20 F= -.45582003E+03 E0= -.45582003E+03  d E =-.455820E+03
  21 F= -.45583389E+03 E0= -.45583389E+03  d E =-.455834E+03
  22 F= -.45583429E+03 E0= -.45583429E+03  d E =-.455834E+03
  23 F= -.45586154E+03 E0= -.45586154E+03  d E =-.455862E+03
  24 F= -.45587369E+03 E0= -.45587369E+03  d E =-.455874E+03
  25 F= -.45589446E+03 E0= -.45589446E+03  d E =-.455894E+03
  26 F= -.45591503E+03 E0= -.45591503E+03  d E =-.455915E+03
  27 F= -.45593140E+03 E0= -.45593140E+03  d E =-.455931E+03
  28 F= -.45594097E+03 E0= -.45594097E+03  d E =-.455941E+03
  29 F= -.45596070E+03 E0= -.45596070E+03  d E =-.455961E+03
  30 F= -.45596956E+03 E0= -.45596956E+03  d E =-.455970E+03
  31 F= -.45597955E+03 E0= -.45597955E+03  d E =-.455980E+03
  32 F= -.45598511E+03 E0= -.45598511E+03  d E =-.455985E+03
  33 F= -.45599195E+03 E0= -.45599195E+03  d E =-.455992E+03
   1 F= -.45599473E+03 E0= -.45599473E+03  d E =-.758962E-25
   1 F= -.45598500E+03 E0= -.45598500E+03  d E =-.182033E-27
   1 F= -.45599848E+03 E0= -.45599848E+03  d E =-.300195E-25

       N       E                     dE             d eps       ncg     rms          rms(c)
...
DAV:   5    -0.456011871417E+03   -0.17536E-02   -0.19205E-01   552   0.353E+00    0.153E+00
DAV:   6    -0.456007075347E+03    0.47961E-02   -0.21520E-02   552   0.774E-01    0.924E-01
DAV:   7    -0.455999353569E+03    0.77218E-02   -0.37115E-02   528   0.654E-01    0.360E-01
DAV:   8    -0.455998841772E+03    0.51180E-03   -0.63759E-03   544   0.554E-01    0.412E-01
DAV:   9    -0.455998491377E+03    0.35039E-03   -0.33507E-03   536   0.183E-01    0.234E-01
DAV:  10    -0.455998481616E+03    0.97618E-05   -0.34836E-04   296   0.995E-02
   1 F= -.45599848E+03 E0= -.45599848E+03  d E =-.300195E-25

  free  energy   TOTEN  =      -455.99848162 eV
  energy  without entropy=     -455.99848162  energy(sigma->0) =     -455.99848162
```

With the other k-point the same atoms gave this.

```
   1 F= -.45598516E+03 E0= -.45598516E+03  d E =-.282088E-34
```

Among the native defects, the two relaxed states gave these values.

| State | E_defect − E_perfect (eV) | Far atoms' constant (V) | E_corr (eV) | E_f against the pure elements, at E_F = 0 (eV) |
|---|---|---|---|---|
| Cu-on-Na antisite at 0 | −4.132 | 0.000 | 0.000 | 3.13 |
| Na-on-Cu antisite at 0 | 4.012 | 0.000 | 0.000 | −3.25 |

The pair's cell lies −455.9985 − (−455.8332) = −0.165 eV from the perfect one, and its largest force ended at 0.043 eV/Å. The relaxation and the second sampling of k took 24 min of wall time on 16 CPU cores. Far apart the two are cheapest at charges 0 and 0, where they cost (−4.132) + (0.000) + (4.012) + (0.000) = −0.120 eV, counting each one's difference and its correction. Their binding energy is −0.120 − (−0.165) = 0.05 ± 0.03 eV, where a positive value means that they attract. The error bar covers the k-points, the corrections and the three relaxations, and leaves out strain between images and the functional. An exchange adds and removes nothing, so the pair costs −0.17 eV under any conditions.

## The Cu-on-Li antisite with the Li-on-Cu antisite

The two sites are 3.35 Å apart in the perfect crystal. VASP printed this energy after each step of the relaxation, in eV, and then these last iterations.

```
   1 F= -.45559650E+03 E0= -.45559650E+03  d E =-.289053E-18
   1 F= -.45564530E+03 E0= -.45564530E+03  d E =-.455645E+03
   2 F= -.45569625E+03 E0= -.45569625E+03  d E =-.455696E+03
   3 F= -.45572056E+03 E0= -.45572056E+03  d E =-.455721E+03
   4 F= -.45575123E+03 E0= -.45575123E+03  d E =-.455751E+03
   5 F= -.45576172E+03 E0= -.45576172E+03  d E =-.455762E+03
   6 F= -.45576999E+03 E0= -.45576999E+03  d E =-.455770E+03
   7 F= -.45577689E+03 E0= -.45577689E+03  d E =-.455777E+03
   8 F= -.45578226E+03 E0= -.45578226E+03  d E =-.455782E+03
   9 F= -.45578596E+03 E0= -.45578596E+03  d E =-.455786E+03
  10 F= -.45578851E+03 E0= -.45578851E+03  d E =-.455789E+03
  11 F= -.45578972E+03 E0= -.45578972E+03  d E =-.455790E+03
   1 F= -.45579065E+03 E0= -.45579065E+03  d E =-.654385E-11

       N       E                     dE             d eps       ncg     rms          rms(c)
DAV:   1    -0.455825592630E+03   -0.45583E+03   -0.17970E+00   432   0.299E+00    0.262E+00
DAV:   2    -0.455801563648E+03    0.24029E-01   -0.12210E-01   512   0.127E+00    0.808E-01
DAV:   3    -0.455790242275E+03    0.11321E-01   -0.41526E-02   536   0.709E-01    0.255E-01
DAV:   4    -0.455790733922E+03   -0.49165E-03   -0.16223E-02   544   0.444E-01    0.268E-01
DAV:   5    -0.455790752958E+03   -0.19037E-04   -0.13676E-03   400   0.288E-01    0.176E-01
DAV:   6    -0.455790645202E+03    0.10776E-03   -0.28747E-04   272   0.101E-01
   1 F= -.45579065E+03 E0= -.45579065E+03  d E =-.654385E-11

  free  energy   TOTEN  =      -455.79064520 eV
  energy  without entropy=     -455.79064520  energy(sigma->0) =     -455.79064520
```

With the other k-point the same atoms gave this.

```
   1 F= -.45578744E+03 E0= -.45578744E+03  d E =-.113107E-32
```

Among the native defects, the two relaxed states gave these values.

| State | E_defect − E_perfect (eV) | Far atoms' constant (V) | E_corr (eV) | E_f against the pure elements, at E_F = 0 (eV) |
|---|---|---|---|---|
| Cu-on-Li antisite at 0 | −5.107 | 0.000 | 0.000 | 3.11 |
| Li-on-Cu antisite at 0 | 5.031 | 0.000 | 0.000 | −3.19 |

The pair's cell lies −455.7907 − (−455.8332) = 0.043 eV from the perfect one, and its largest force ended at 0.034 eV/Å. The relaxation and the second sampling of k took 10 min of wall time on 16 CPU cores. Far apart the two are cheapest at charges 0 and 0, where they cost (−5.107) + (0.000) + (5.031) + (0.000) = −0.077 eV, counting each one's difference and its correction. Their binding energy is −0.077 − (0.043) = −0.12 ± 0.01 eV, where a positive value means that they attract. The error bar covers the k-points, the corrections and the three relaxations, and leaves out strain between images and the functional. An exchange adds and removes nothing, so the pair costs 0.04 eV under any conditions.

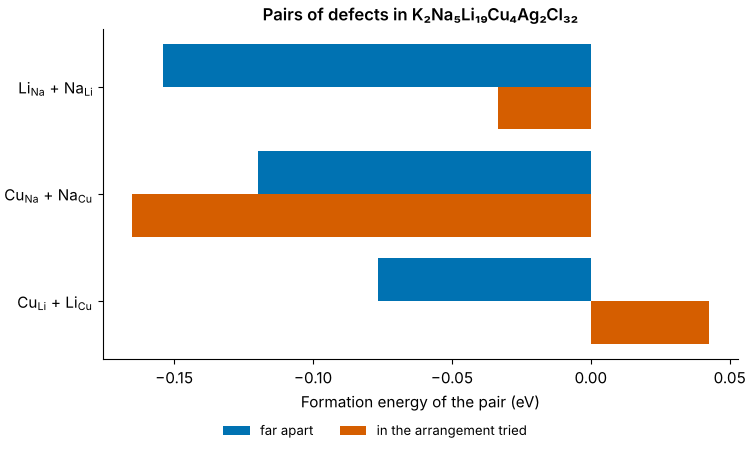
Each neutral pair's formation energy with its two defects far apart, and with the second on the nearest site of its kind to the first one's chosen site, which needn't be the closest pair in the crystal. The difference is their binding energy. A subscript is the site.

One arrangement of each pair was tried: the first defect on its chosen site, and the second on the nearest to that, which needn't be its own best. Another may bind more strongly.
